# The vibrations of Ba4SnW3O14

The nominal charges in Ba4SnW3O14 are Ba +2, Sn +2, W +6 and O -2. These are the harmonic vibrations of its low states, in a learned interatomic potential.

## S1, at 0.0 meV/atom

Harmonic phonons, in a supercell of 66 atoms: the mean frequency is 9.71 THz and the highest 27.45 THz.
At Γ, in THz: 0.00 0.00 0.00 1.53 1.73 1.77 2.00 2.07 2.36 2.41 2.55 2.69 3.09 3.14 3.22 3.28 3.60 3.82 4.17 4.31 4.49 4.80 5.08 5.11 5.38 5.41 5.63 6.10 6.34 6.66 7.05 7.27 7.85 8.05 8.08 8.69 8.93 9.38 9.61 9.69 10.14 10.55 10.68 10.93 11.29 11.65 11.81 12.32 12.60 13.28 13.36 14.17 15.64 15.86 18.40 19.37 19.99 21.42 21.61 21.81 22.59 23.03 23.34 25.70 26.92 26.95
This small supercell only interpolates most wave vectors, so imaginary modes in it are weak evidence of instability. They came out at q = (0, 0.5, 0.5), 1.20i THz; q = (0, 0.5, 0), 0.69i THz; q = (0, 0, 0.5), 0.69i THz; q = (0.5, 0.5, 0.5), 0.57i THz.
On the mesh, 0.4% of the modes came out below 0.3i THz. Imaginary modes count as real in what follows.
The zero-point energy is 60.3 meV/atom. The vibrational free energy is 19.8 meV/atom at 300 K and -226.1 at 900 K, with entropies of 3.05 and 6.02 k per atom.

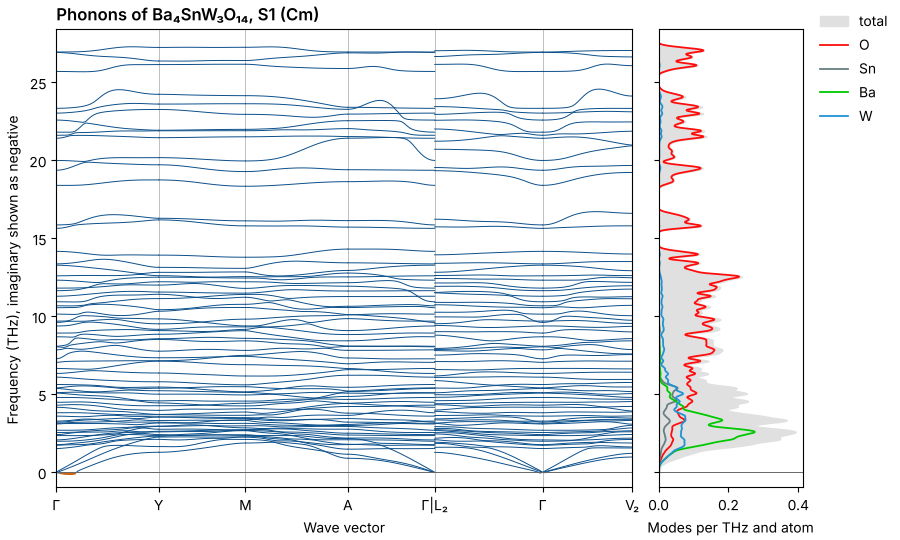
The phonon dispersion of S1, the lowest state, and its density of states by element, from finite displacements in a supercell of 1408 atoms in the learned potential, with no splitting of longitudinal and transverse optical modes at Γ. A branch dips to 0.12i THz, but only where it is interpolated: at the wave vectors that the supercell holds, none is imaginary. The search's smaller supercell had given 1.20i THz at q = (0, 0.5, 0.5), which this one doesn't bear out. The top tenth of the frequency range, which ends near 27.3 THz, is 98% O by kinetic energy, and the lowest 15% of the modes are 58% Ba and 24% W.

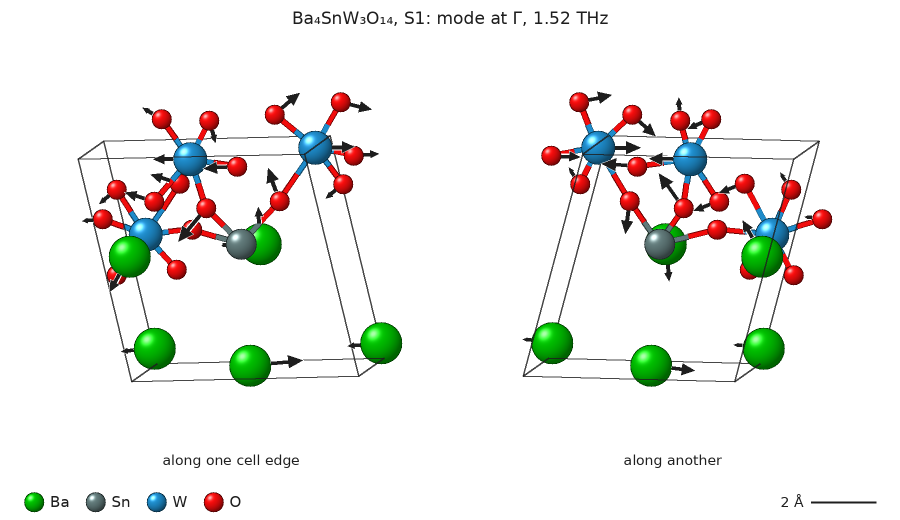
The lowest optical mode at Γ, in S1: 1.52 THz (51 cm⁻¹). By kinetic energy it is 52% Ba, 34% W and 14% O. The arrows give the atoms' displacements, much enlarged and seen along two edges of the cell. Those under 15% of the largest are left out.

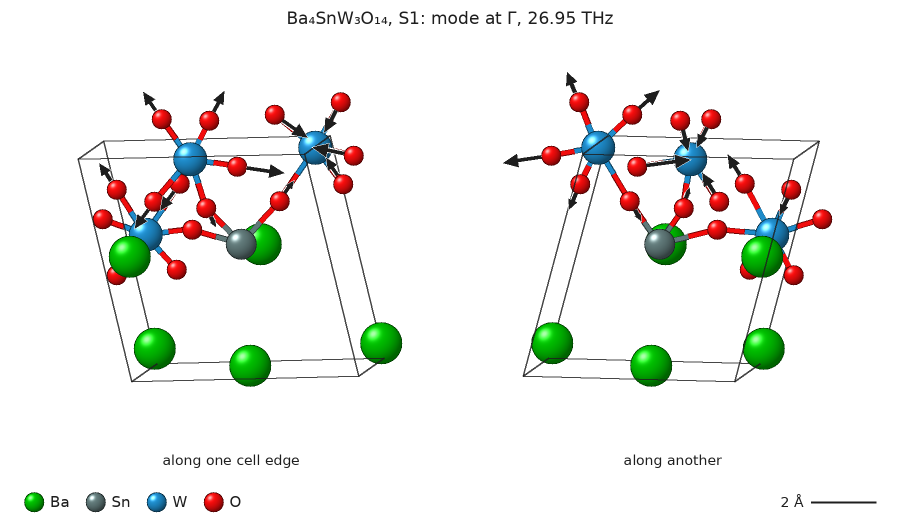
The highest mode at Γ, in S1: 26.95 THz (899 cm⁻¹). By kinetic energy it is 98% O. The arrows give the atoms' displacements, much enlarged and seen along two edges of the cell. Those under 15% of the largest are left out.

## S2, at +0.1 meV/atom

Harmonic phonons, in a supercell of 132 atoms: the mean frequency is 9.75 THz and the highest 27.21 THz.
This small supercell only interpolates most wave vectors, so imaginary modes in it are weak evidence of instability. They came out at q = (0.5, 0.5, 0), 1.70i THz (its cell is too large to follow); q = (0.5, 0, 0), 0.60i THz (its cell is too large to follow); q = (0, 0.5, 0), 0.60i THz (its cell is too large to follow); q = (0.5, 0, 0.5), 0.48i THz (its cell is too large to follow).
On the mesh, 0.7% of the modes came out below 0.3i THz. Imaginary modes count as real in what follows.
The zero-point energy is 60.5 meV/atom. The vibrational free energy is 20.9 meV/atom at 300 K and -223.3 at 900 K, with entropies of 3.02 and 5.98 k per atom.

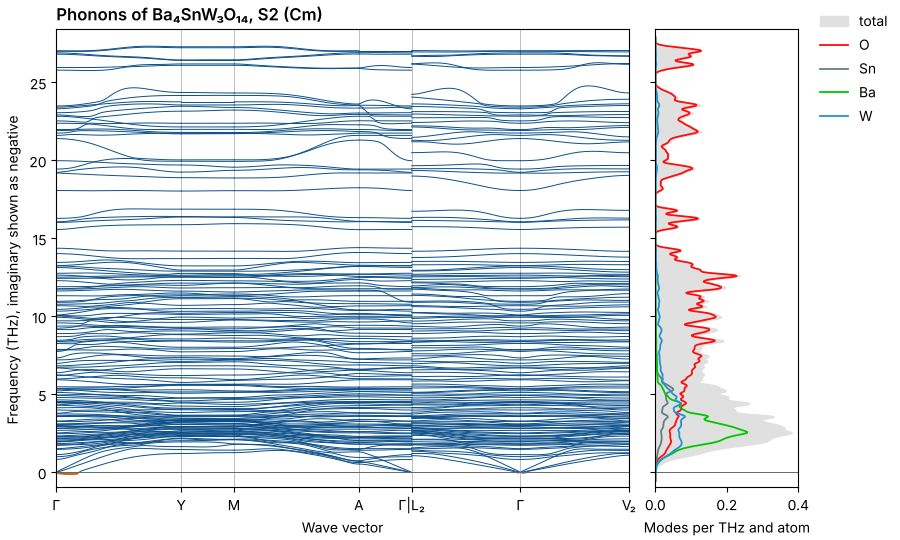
The phonon dispersion of S2, at +0.1 meV/atom, and its density of states by element, from finite displacements in a supercell of 1408 atoms in the learned potential, with no splitting of longitudinal and transverse optical modes at Γ. A branch dips to 0.11i THz, but only where it is interpolated: at the wave vectors that the supercell holds, none is imaginary. The search's smaller supercell had given 1.70i THz at q = (0.5, 0.5, 0), which this one doesn't bear out. The top tenth of the frequency range, which ends near 27.4 THz, is 98% O by kinetic energy, and the lowest 15% of the modes are 55% Ba and 25% W.

## S3, at +0.4 meV/atom

Harmonic phonons, in a supercell of 132 atoms: the mean frequency is 9.75 THz and the highest 27.20 THz.
This small supercell only interpolates most wave vectors, so imaginary modes in it are weak evidence of instability. They came out at q = (0.5, 0.5, 0), 1.65i THz (its cell is too large to follow); q = (0, 0.5, 0.5), 0.62i THz (its cell is too large to follow); q = (0.5, 0, 0.5), 0.56i THz (its cell is too large to follow); q = (0, 0.5, 0), 0.40i THz (its cell is too large to follow).
On the mesh, 0.7% of the modes came out below 0.3i THz. Imaginary modes count as real in what follows.
The zero-point energy is 60.5 meV/atom. The vibrational free energy is 21.0 meV/atom at 300 K and -222.7 at 900 K, with entropies of 3.01 and 5.98 k per atom.

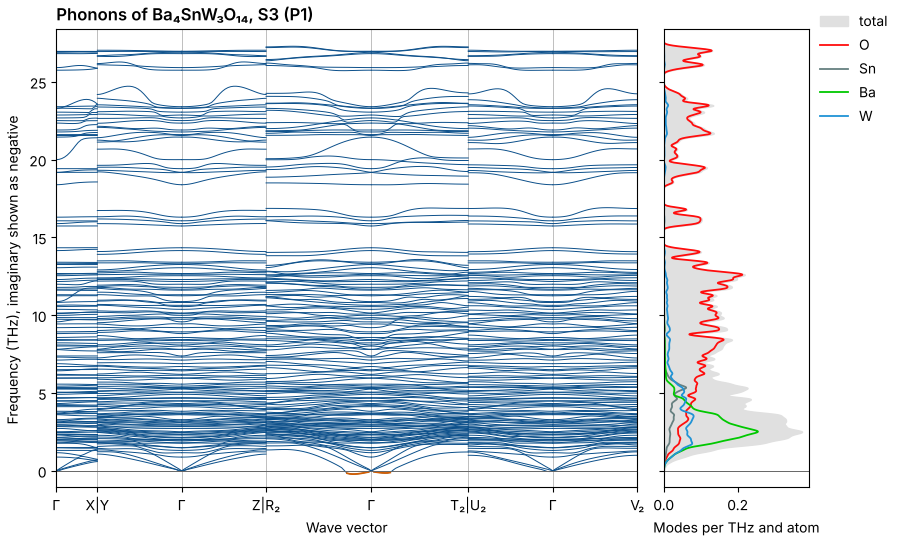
The phonon dispersion of S3, at +0.4 meV/atom, and its density of states by element, from finite displacements in a supercell of 1408 atoms in the learned potential, with no splitting of longitudinal and transverse optical modes at Γ. A branch dips to 0.22i THz, but only where it is interpolated: at the wave vectors that the supercell holds, none is imaginary. The search's smaller supercell had given 1.65i THz at q = (0.5, 0.5, 0), which this one doesn't bear out. The top tenth of the frequency range, which ends near 27.3 THz, is 98% O by kinetic energy, and the lowest 15% of the modes are 56% Ba and 25% W.
